# The vibrations of KY6AgAuBr21

The nominal charges in KY6AgAuBr21 are K +1, Y +3, Ag +1, Au +1 and Br -1. These are the harmonic vibrations of its low states, in a learned interatomic potential.

## S1, at 0.0 meV/atom

Harmonic phonons, in a supercell of 60 atoms: the mean frequency is 3.32 THz and the highest 7.40 THz.
This small supercell only interpolates most wave vectors, so imaginary modes in it are weak evidence of instability. They came out at q = (0.5, 0.5, 0.5), 0.98i THz (its cell is too large to follow); q = (0.5, 0, 0.5), 0.90i THz (its cell is too large to follow); q = (0, 0.5, 0.5), 0.56i THz (its cell is too large to follow); q = (0.5, 0.5, 0), 0.54i THz (its cell is too large to follow).
On the mesh, 0.4% of the modes came out below 0.3i THz. Imaginary modes count as real in what follows.
The zero-point energy is 20.6 meV/atom. The vibrational free energy is -66.1 meV/atom at 300 K and -457.3 at 900 K, with entropies of 5.65 and 8.91 k per atom.

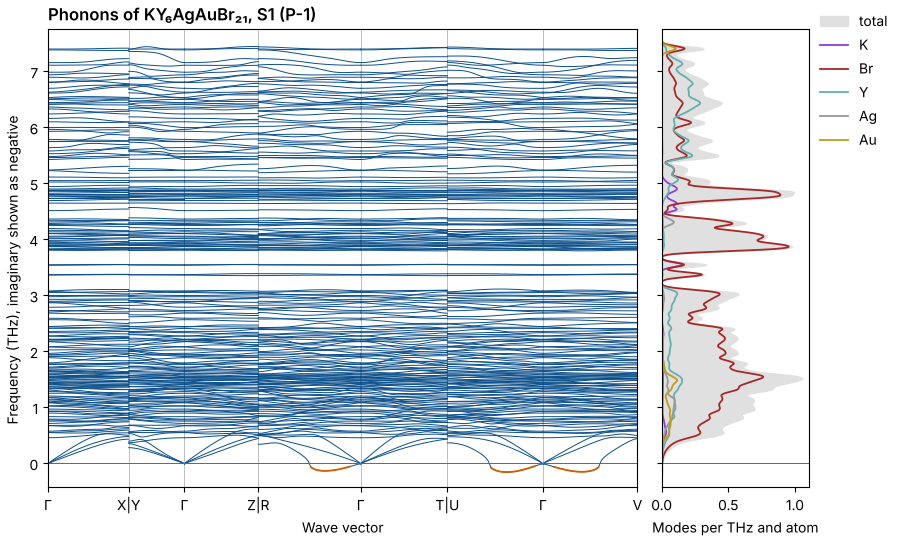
The phonon dispersion of S1, the lowest state, and its density of states by element, from finite displacements in a supercell of 480 atoms in the learned potential, with no splitting of longitudinal and transverse optical modes at Γ. A branch dips to 0.16i THz, but only where it is interpolated: at the wave vectors that the supercell holds, none is imaginary. The search's smaller supercell had given 0.98i THz at q = (0.5, 0.5, 0.5), which this one doesn't bear out. The top tenth of the frequency range, which ends near 7.5 THz, is 55% Y and 37% Br by kinetic energy, and the lowest 15% of the modes are 62% Br.

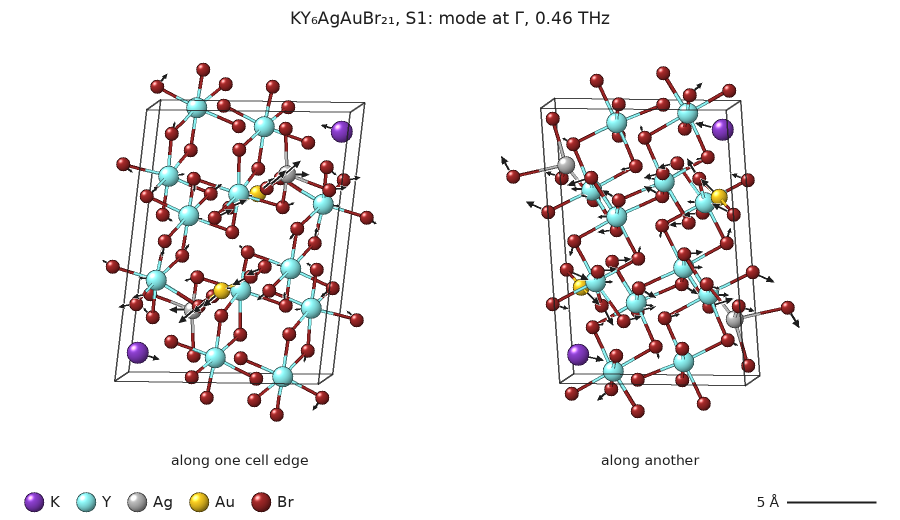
The lowest optical mode at Γ, in S1: 0.46 THz (15 cm⁻¹). By kinetic energy it is 58% Br, 23% Au and 12% Y. The arrows give the atoms' displacements, much enlarged and seen along two edges of the cell. Those under 15% of the largest are left out.

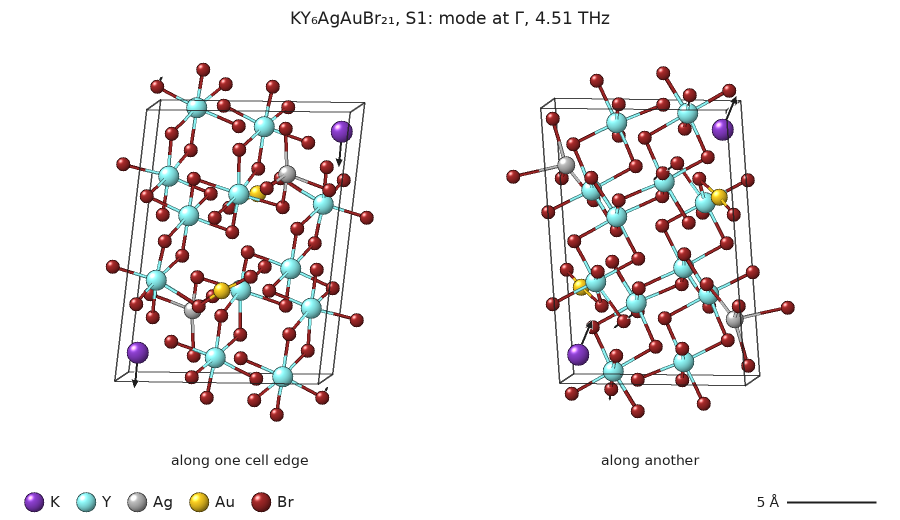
The mode at Γ in which K carries most of the motion, in S1: 4.51 THz (151 cm⁻¹). By kinetic energy it is 69% K and 29% Br. The arrows give the atoms' displacements, much enlarged and seen along two edges of the cell. Those under 15% of the largest are left out.

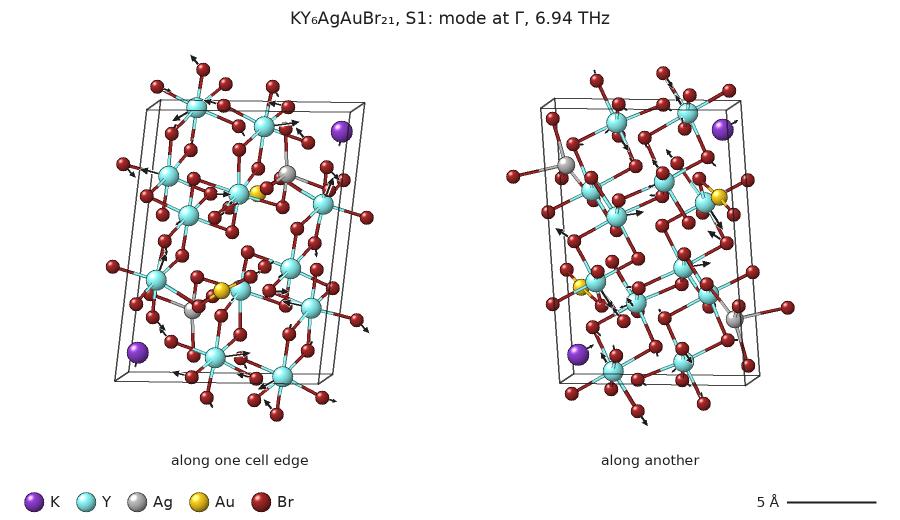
The mode at Γ in which Y carries most of the motion, in S1: 6.94 THz (232 cm⁻¹). By kinetic energy it is 69% Y and 30% Br. The arrows give the atoms' displacements, much enlarged and seen along two edges of the cell. Those under 15% of the largest are left out.

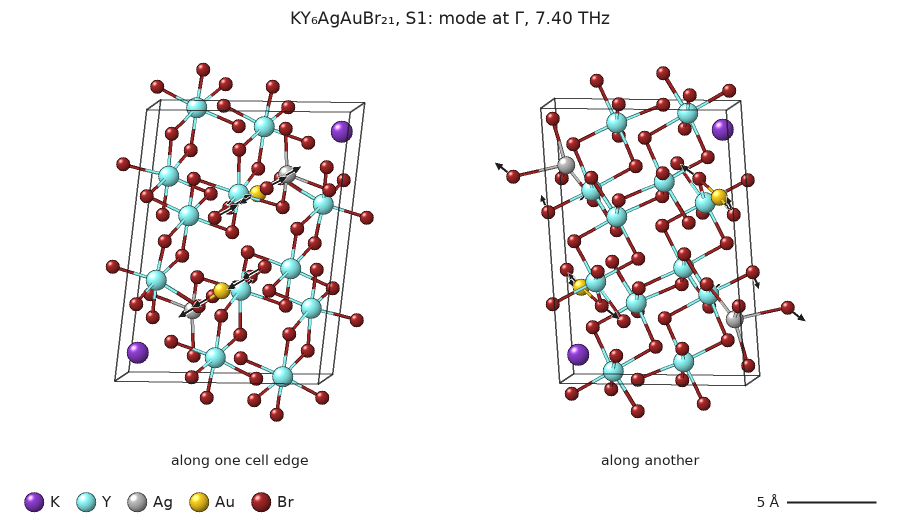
The highest mode at Γ, in S1: 7.40 THz (247 cm⁻¹). By kinetic energy it is 58% Br and 38% Au. The arrows give the atoms' displacements, much enlarged and seen along two edges of the cell. Those under 15% of the largest are left out.

## S2, at +0.1 meV/atom

Harmonic phonons, in a supercell of 60 atoms: the mean frequency is 3.32 THz and the highest 7.61 THz.
This small supercell only interpolates most wave vectors, so imaginary modes in it are weak evidence of instability. They came out at q = (0.5, 0.5, 0.5), 1.05i THz (its cell is too large to follow); q = (0.5, 0, 0.5), 0.98i THz (its cell is too large to follow); q = (0.5, 0.5, 0), 0.71i THz (its cell is too large to follow); q = (0, 0.5, 0.5), 0.67i THz (its cell is too large to follow).
On the mesh, 1.1% of the modes came out below 0.3i THz. Imaginary modes count as real in what follows.
The zero-point energy is 20.7 meV/atom. The vibrational free energy is -65.8 meV/atom at 300 K and -456.3 at 900 K, with entropies of 5.64 and 8.89 k per atom.

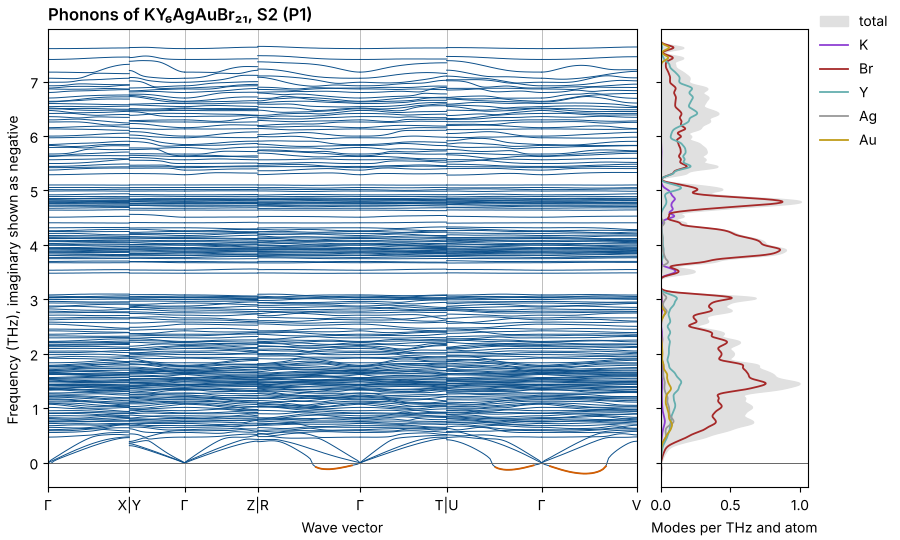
The phonon dispersion of S2, at +0.1 meV/atom, and its density of states by element, from finite displacements in a supercell of 480 atoms in the learned potential, with no splitting of longitudinal and transverse optical modes at Γ. A branch dips to 0.20i THz, but only where it is interpolated: at the wave vectors that the supercell holds, none is imaginary. The search's smaller supercell had given 1.05i THz at q = (0.5, 0.5, 0.5), which this one doesn't bear out. The top tenth of the frequency range, which ends near 7.7 THz, is 49% Y and 40% Br by kinetic energy, and the lowest 15% of the modes are 63% Br.

## S15, at +1.4 meV/atom

Harmonic phonons, in a supercell of 60 atoms: the mean frequency is 3.28 THz and the highest 7.50 THz.
This small supercell only interpolates most wave vectors, so imaginary modes in it are weak evidence of instability. They came out at q = (0.5, 0.5, 0.5), 0.98i THz (its cell is too large to follow); q = (0.5, 0, 0.5), 0.90i THz (its cell is too large to follow); q = (0, 0.5, 0.5), 0.71i THz (its cell is too large to follow); q = (0.5, 0.5, 0), 0.54i THz (its cell is too large to follow).
On the mesh, 1.1% of the modes came out below 0.3i THz. Imaginary modes count as real in what follows.
The zero-point energy is 20.4 meV/atom. The vibrational free energy is -67.7 meV/atom at 300 K and -462.0 at 900 K, with entropies of 5.71 and 8.97 k per atom.

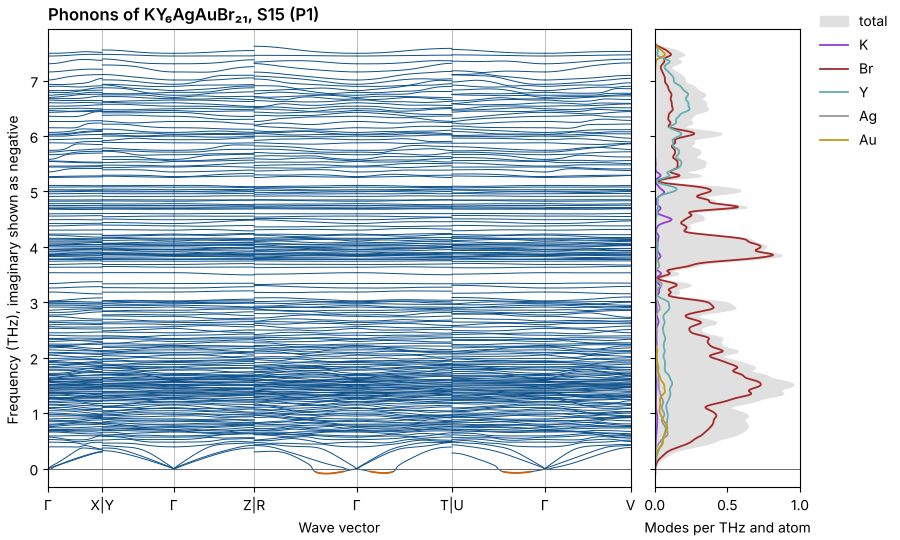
The phonon dispersion of S15, at +1.4 meV/atom, and its density of states by element, from finite displacements in a supercell of 480 atoms in the learned potential, with no splitting of longitudinal and transverse optical modes at Γ. No branch is imaginary by more than 0.1i THz. The search's smaller supercell had given 0.98i THz at q = (0.5, 0.5, 0.5), which this one doesn't bear out. The top tenth of the frequency range, which ends near 7.6 THz, is 50% Y and 40% Br by kinetic energy, and the lowest 15% of the modes are 63% Br.
